# The orderings of K12Mg4Zn3Sn5F36 on framework F2

The nominal charges in K12Mg4Zn3Sn5F36 are K +1, Mg +2, Zn +2, Sn +2 and F -1. This lists ways in which its elements can be arranged on one framework, each relaxed, atoms and cell together. These energies come from a learned interatomic potential, not from DFT, and are for static structures at zero pressure.

Framework F2 was taken from state S9. In its cell of 60 atoms, Mg, Zn and Sn share sites, which gives 27720 arrangements. With the shared sites taken as alike it has space group P1, and 1 symmetry operations map the cell on itself. 687 distinct ones were relaxed. A lattice cluster expansion proposed most of them, by importance sampling, but every energy is the potential's own. In 80 the atoms left the framework as they relaxed.

The mean cell, in Å and degrees: a 8.226, b 10.062, c 13.003, α 79.9, β 80.9, γ 66.1
Its other atoms, in fractional coordinates:
K 0.435 0.378 0.886
K 0.109 0.253 0.438
K 0.936 0.379 0.885
K 0.608 0.255 0.436
K 0.378 0.630 0.610
K 0.715 0.750 0.060
K 0.878 0.630 0.605
K 0.189 0.751 0.057
K 0.797 0.950 0.285
K 0.148 0.003 0.748
K 0.301 0.940 0.304
K 0.658 0.007 0.749
F 0.466 0.562 0.368
F 0.464 0.057 0.405
F 0.243 0.437 0.486
F 0.362 0.433 0.098
F 0.570 0.068 0.954
F 0.599 0.724 0.472
F 0.431 0.886 0.922
F 0.635 0.764 0.257
F 0.653 0.241 0.232
F 0.786 0.198 0.810
F 0.585 0.573 0.030
F 0.722 0.307 0.021
F 0.921 0.895 0.883
F 0.037 0.584 0.002
F 0.859 0.924 0.089
F 0.791 0.700 0.816
F 0.517 0.312 0.673
F 0.194 0.279 0.017
F 0.377 0.123 0.609
F 0.081 0.062 0.948
F 0.286 0.695 0.833
F 0.774 0.427 0.499
F 0.493 0.819 0.712
F 0.154 0.497 0.754
F 0.881 0.124 0.610
F 0.032 0.806 0.685
F 0.299 0.188 0.822
F 0.728 0.944 0.544
F 0.960 0.614 0.376
F 0.649 0.515 0.748
F 0.170 0.265 0.230
F 0.017 0.310 0.682
F 0.224 0.954 0.539
F 0.160 0.771 0.255
F 0.960 0.075 0.398
F 0.154 0.731 0.468
The shared sites:
1 0.816 0.072 0.969
2 0.769 0.319 0.665
3 0.039 0.693 0.831
4 0.542 0.687 0.840
5 0.268 0.321 0.661
6 0.986 0.941 0.529
7 0.489 0.936 0.539
8 0.608 0.385 0.131
9 0.319 0.066 0.971
10 0.129 0.402 0.133
11 0.204 0.605 0.365
12 0.700 0.600 0.367

Each line gives the elements on the shared sites in that order, the space group before relaxing if it isn't P1, the number of arrangements that symmetry makes the same as this one, the relaxed volume in Å³/atom, and the energy in meV per atom above the lowest state of K12Mg4Zn3Sn5F36 that the search found. These are the 100 lowest of the 687, in no order.

Mg Zn Mg Mg Zn Zn Mg Sn Sn Sn Sn Sn, ×1, 15.22, +1.0
Zn Zn Zn Sn Mg Mg Mg Sn Sn Sn Mg Sn, ×1, 15.35, +13.9
Mg Zn Mg Mg Mg Zn Zn Sn Sn Sn Sn Sn, ×1, 15.22, +1.4
Mg Mg Sn Sn Zn Mg Zn Sn Mg Sn Zn Sn, ×1, 15.46, +16.3
Mg Mg Mg Mg Zn Zn Zn Sn Sn Sn Sn Sn, ×1, 15.21, +0.5
Mg Mg Zn Zn Mg Mg Sn Sn Zn Sn Sn Sn, ×1, 15.34, +5.9
Sn Zn Zn Mg Zn Mg Mg Sn Mg Sn Sn Sn, ×1, 15.34, +9.2
Mg Mg Mg Mg Zn Sn Zn Sn Sn Sn Zn Sn, ×1, 15.27, +12.8
Mg Zn Mg Zn Mg Sn Zn Sn Sn Sn Mg Sn, ×1, 15.25, +17.3
Zn Mg Zn Mg Zn Mg Mg Sn Sn Sn Sn Sn, ×1, 15.23, +1.9
Zn Mg Zn Mg Mg Mg Zn Sn Sn Sn Sn Sn, ×1, 15.22, +2.4
Mg Mg Sn Zn Zn Mg Zn Sn Mg Sn Sn Sn, ×1, 15.38, +6.6
Mg Mg Mg Sn Zn Zn Zn Sn Sn Sn Mg Sn, ×1, 15.32, +11.3
Mg Zn Sn Zn Mg Mg Zn Sn Mg Sn Sn Sn, ×1, 15.38, +6.3
Mg Zn Mg Mg Zn Sn Mg Sn Sn Sn Zn Sn, ×1, 15.30, +11.2
Sn Mg Zn Mg Mg Zn Mg Sn Zn Sn Sn Sn, ×1, 15.31, +7.3
Mg Zn Mg Sn Zn Zn Mg Sn Sn Sn Mg Sn, ×1, 15.37, +12.7
Zn Zn Zn Mg Mg Mg Mg Sn Sn Sn Sn Sn, ×1, 15.24, +2.7
Mg Mg Sn Mg Zn Sn Zn Sn Zn Sn Mg Sn, ×1, 15.48, +16.1, left the framework
Mg Zn Sn Zn Zn Mg Mg Sn Mg Sn Sn Sn, ×1, 15.41, +7.0
Mg Zn Zn Mg Mg Zn Mg Sn Sn Sn Sn Sn, ×1, 15.23, +1.8
Mg Mg Zn Mg Mg Zn Zn Sn Sn Sn Sn Sn, ×1, 15.21, +1.4
Mg Mg Zn Mg Zn Zn Mg Sn Sn Sn Sn Sn, ×1, 15.21, +1.0
Zn Mg Sn Zn Mg Zn Mg Sn Mg Sn Sn Sn, ×1, 15.37, +5.8
Zn Mg Sn Zn Mg Mg Mg Sn Zn Sn Sn Sn, ×1, 15.38, +6.6
Sn Zn Mg Mg Mg Zn Mg Sn Zn Sn Sn Sn, ×1, 15.32, +8.0
Zn Mg Mg Mg Zn Mg Zn Sn Sn Sn Sn Sn, ×1, 15.21, +1.4
Sn Mg Mg Mg Mg Zn Zn Sn Zn Sn Sn Sn, ×1, 15.32, +8.0
Zn Zn Mg Mg Mg Mg Zn Sn Sn Sn Sn Sn, ×1, 15.23, +2.2
Mg Zn Mg Zn Mg Zn Sn Sn Mg Sn Sn Sn, ×1, 15.34, +6.5
Zn Zn Mg Mg Zn Mg Mg Sn Sn Sn Sn Sn, ×1, 15.23, +1.8
Zn Mg Sn Zn Mg Mg Zn Sn Mg Sn Sn Sn, ×1, 15.37, +6.3
Mg Mg Zn Mg Zn Mg Zn Sn Sn Sn Sn Sn, ×1, 15.22, +1.0
Mg Mg Mg Zn Mg Zn Sn Sn Zn Sn Sn Sn, ×1, 15.33, +6.3
Zn Mg Sn Zn Zn Mg Mg Sn Mg Sn Sn Sn, ×1, 15.39, +7.0
Zn Zn Sn Zn Mg Mg Mg Sn Mg Sn Sn Sn, ×1, 15.39, +6.6
Mg Zn Zn Mg Zn Mg Mg Sn Sn Sn Sn Sn, ×1, 15.24, +1.4
Sn Mg Mg Mg Zn Zn Zn Sn Mg Sn Sn Sn, ×1, 15.33, +9.7
Mg Zn Zn Mg Mg Mg Zn Sn Sn Sn Sn Sn, ×1, 15.23, +2.0
Mg Zn Zn Sn Zn Mg Mg Sn Sn Sn Mg Sn, ×1, 15.38, +12.6
Zn Zn Mg Mg Mg Zn Mg Sn Sn Sn Sn Sn, ×1, 15.22, +2.2
Zn Mg Mg Mg Zn Zn Mg Sn Sn Sn Sn Sn, ×1, 15.21, +1.5
Zn Sn Mg Zn Zn Mg Mg Sn Sn Sn Sn Mg, ×1, 15.43, +16.9
Zn Mg Mg Mg Mg Zn Zn Sn Sn Sn Sn Sn, ×1, 15.21, +1.8
Mg Mg Sn Zn Mg Mg Zn Sn Zn Sn Sn Sn, ×1, 15.37, +6.1
Sn Zn Zn Mg Mg Zn Mg Sn Mg Sn Sn Sn, ×1, 15.33, +8.6
Mg Mg Sn Zn Zn Mg Mg Sn Zn Sn Sn Sn, ×1, 15.39, +6.7
Mg Zn Sn Zn Mg Mg Mg Sn Zn Sn Sn Sn, ×1, 15.39, +6.5
Mg Zn Mg Mg Zn Mg Zn Sn Sn Sn Sn Sn, ×1, 15.22, +0.9
Sn Mg Zn Mg Mg Mg Zn Sn Zn Sn Sn Sn, ×1, 15.31, +7.5
Mg Zn Mg Sn Zn Mg Zn Sn Sn Sn Mg Sn, ×1, 15.34, +11.1
Mg Zn Sn Zn Mg Zn Mg Sn Mg Sn Sn Sn, ×1, 15.38, +5.8
Sn Mg Zn Mg Zn Mg Mg Sn Zn Sn Sn Sn, ×1, 15.31, +7.8
Zn Mg Mg Zn Mg Mg Sn Sn Zn Sn Sn Sn, ×1, 15.33, +6.1
Zn Mg Zn Mg Mg Zn Mg Sn Sn Sn Sn Sn, ×1, 15.22, +2.2
Mg Mg Sn Zn Mg Zn Zn Sn Mg Sn Sn Sn, ×1, 15.36, +5.4
Zn Mg Mg Zn Mg Zn Mg Sn Sn Sn Sn Sn, ×1, 15.22, +2.3
Sn Mg Mg Zn Zn Mg Mg Sn Zn Sn Sn Sn, ×1, 15.31, +8.7
Mg Zn Zn Zn Mg Mg Mg Sn Sn Sn Sn Sn, ×1, 15.24, +2.4
Mg Mg Zn Zn Mg Mg Zn Sn Sn Sn Sn Sn, ×1, 15.23, +1.9
Mg Mg Zn Zn Zn Mg Mg Sn Sn Sn Sn Sn, ×1, 15.23, +1.5
Mg Zn Mg Sn Zn Mg Mg Sn Sn Sn Zn Sn, ×1, 15.34, +12.7
Mg Mg Sn Mg Zn Zn Zn Sn Mg Sn Sn Sn, ×1, 15.35, +5.0
Mg Mg Mg Mg Zn Zn Sn Sn Sn Sn Zn Sn, ×1, 15.14, +17.4
Mg Zn Sn Mg Mg Zn Zn Sn Mg Sn Sn Sn, ×1, 15.35, +4.8
Mg Zn Sn Sn Zn Mg Mg Sn Zn Sn Mg Sn, ×1, 15.47, +16.1
Sn Mg Zn Zn Mg Mg Mg Sn Zn Sn Sn Sn, ×1, 15.31, +7.8
Mg Mg Mg Mg Sn Zn Zn Sn Sn Sn Zn Sn, ×1, 15.30, +13.3
Mg Zn Sn Mg Zn Mg Mg Sn Zn Sn Sn Sn, ×1, 15.39, +6.2
Mg Zn Mg Zn Zn Mg Mg Sn Sn Sn Sn Sn, ×1, 15.23, +1.4
Mg Zn Mg Zn Mg Mg Zn Sn Sn Sn Sn Sn, ×1, 15.23, +1.8
Mg Zn Sn Mg Mg Mg Zn Sn Zn Sn Sn Sn, ×1, 15.36, +5.7
Mg Mg Sn Mg Zn Mg Zn Sn Zn Sn Sn Sn, ×1, 15.37, +5.8
Mg Mg Mg Zn Zn Mg Zn Sn Sn Sn Sn Sn, ×1, 15.21, +0.8
Sn Zn Sn Mg Mg Mg Mg Sn Zn Sn Zn Sn, ×1, 15.39, +15.7
Mg Sn Mg Mg Zn Zn Zn Sn Sn Sn Sn Mg, ×1, 15.40, +17.0
Sn Mg Zn Mg Mg Zn Sn Sn Mg Sn Zn Sn, ×1, 15.32, +17.1, left the framework
Mg Mg Mg Sn Mg Zn Zn Sn Sn Sn Zn Sn, ×1, 15.33, +12.5
Zn Mg Zn Zn Mg Mg Mg Sn Sn Sn Sn Sn, ×1, 15.24, +2.8
Mg Mg Sn Sn Zn Zn Mg Sn Zn Sn Mg Sn, ×1, 15.44, +15.0
Mg Mg Sn Mg Mg Zn Zn Sn Zn Sn Sn Sn, ×1, 15.34, +4.6
Mg Mg Mg Zn Mg Zn Zn Sn Sn Sn Sn Sn, ×1, 15.21, +1.4
Mg Mg Mg Zn Zn Zn Mg Sn Sn Sn Sn Sn, ×1, 15.21, +1.0
Mg Mg Sn Mg Zn Zn Mg Sn Zn Sn Sn Sn, ×1, 15.36, +5.2
Zn Mg Zn Sn Mg Mg Mg Sn Sn Sn Zn Sn, ×1, 15.36, +13.7
Mg Zn Mg Zn Mg Zn Mg Sn Sn Sn Sn Sn, ×1, 15.23, +1.9
Sn Mg Zn Zn Mg Mg Zn Sn Mg Sn Sn Sn, ×1, 15.32, +9.1
Zn Zn Mg Zn Mg Mg Mg Sn Sn Sn Sn Sn, ×1, 15.24, +2.6
Zn Mg Sn Mg Zn Mg Mg Sn Zn Sn Sn Sn, ×1, 15.37, +6.2
Zn Mg Mg Zn Zn Mg Mg Sn Sn Sn Sn Sn, ×1, 15.22, +1.9
Mg Zn Zn Mg Zn Sn Mg Sn Sn Sn Mg Sn, ×1, 15.27, +15.9
Zn Mg Mg Zn Mg Mg Zn Sn Sn Sn Sn Sn, ×1, 15.22, +2.2
Sn Zn Mg Zn Mg Mg Zn Sn Mg Sn Sn Sn, ×1, 15.33, +9.5
Zn Mg Sn Mg Zn Zn Mg Sn Mg Sn Sn Sn, ×1, 15.35, +5.5
Zn Zn Mg Sn Mg Mg Mg Sn Sn Sn Zn Sn, ×1, 15.34, +13.9
Mg Mg Zn Zn Mg Zn Mg Sn Sn Sn Sn Sn, ×1, 15.22, +1.9
Sn Zn Mg Zn Zn Mg Mg Sn Mg Sn Sn Sn, ×1, 15.34, +10.1
Zn Mg Mg Sn Zn Mg Mg Sn Sn Sn Zn Sn, ×1, 15.32, +12.5
Zn Zn Sn Sn Mg Mg Mg Sn Zn Sn Mg Sn, ×1, 15.47, +15.3
Sn Mg Mg Zn Mg Sn Mg Sn Zn Sn Zn Sn, ×1, 15.28, +17.4

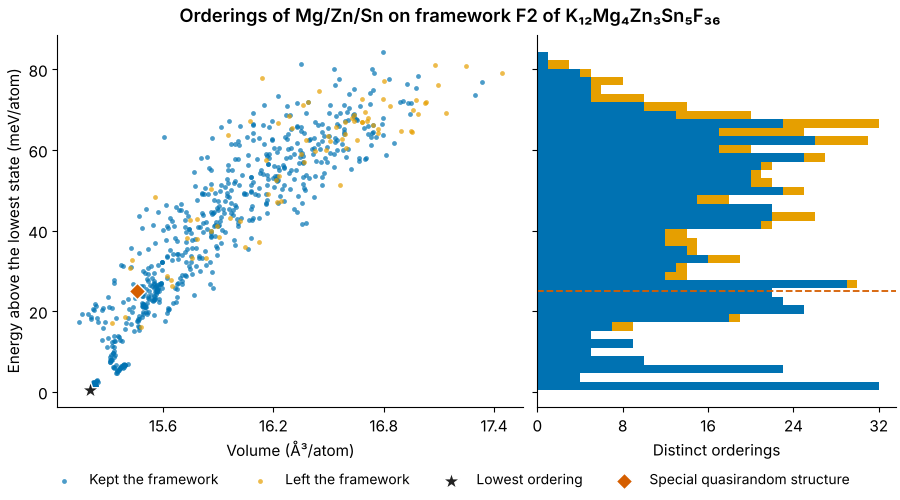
A sample of 687 orderings of Mg/Zn/Sn in the 60-atom cell of framework F2, weighted towards low energies, lies from +0.5 to +84.4 meV/atom once relaxed. The special quasirandom structure lies at +25.0. In 80 the atoms left the framework.
